# The search for the structures of Zr5Se4Xe12N24Cl12

The nominal charges in Zr5Se4Xe12N24Cl12 are Zr +4, Se +4, Xe +4, N -3 and Cl -1. A search relaxed 35901 starts, in cells of up to 57 atoms, and found 5185 distinct states, numbered from the lowest. These energies come from a learned interatomic potential, not from DFT, and are for static structures at zero pressure. They are in meV per atom above the lowest state. A structure is given by its space group, its conventional cell in Å and degrees, and one atom of each site, with its Wyckoff position and fractional coordinates. Wave vectors and meshes refer to the primitive cell that was calculated, which isn't always the one printed. An atom's neighbours are those within 1.2 times the distance of its nearest, with each distance scaled by the two atoms' covalent radii, and any within the sum of those radii.

## The course of the search

Of the states, 152 lie within 5 meV/atom of the lowest, 377 within 10, 1452 within 25, 2216 within 50 and 3311 within 100. After the first search, 3 more lineages each began from starts of their own, and then all were merged. Before the merger the first search ended at +0.9 meV/atom, and the others at +10.0, +7.9 and +2.8. No start reached the lowest state directly: it came from changing or reordering another, so a lower state may well exist. Within 50 meV/atom of it, starts reached 2216 states, 1738 of them only once and 68 twice. By the Chao1 estimate about 21876 more in that range were missed.

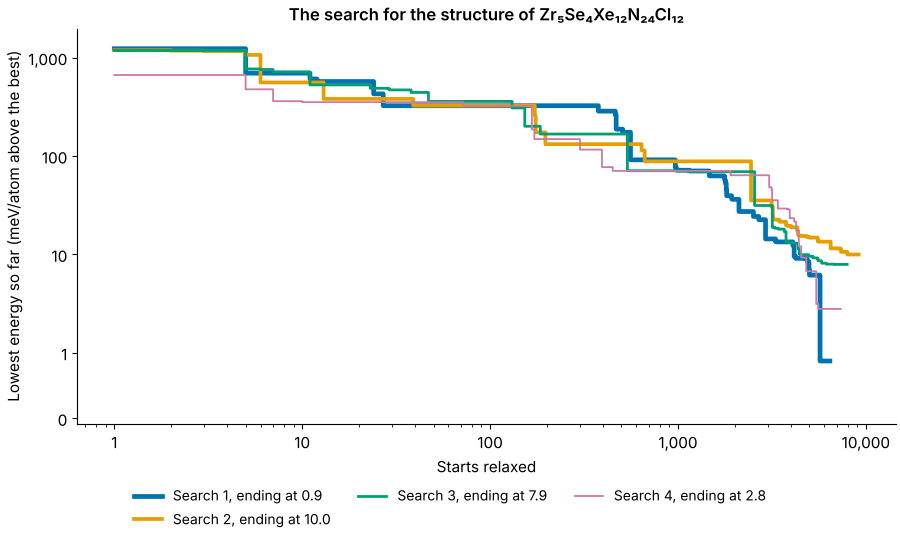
The lowest energy against the number of starts in 4 independent searches, which ended at 0.9, 10.0, 7.9 and 2.8 meV/atom above the lowest state. They were then merged, and 4,950 more starts, not shown, lowered it by 0.9 meV/atom. The energy axis is linear up to 1 meV/atom and logarithmic above.

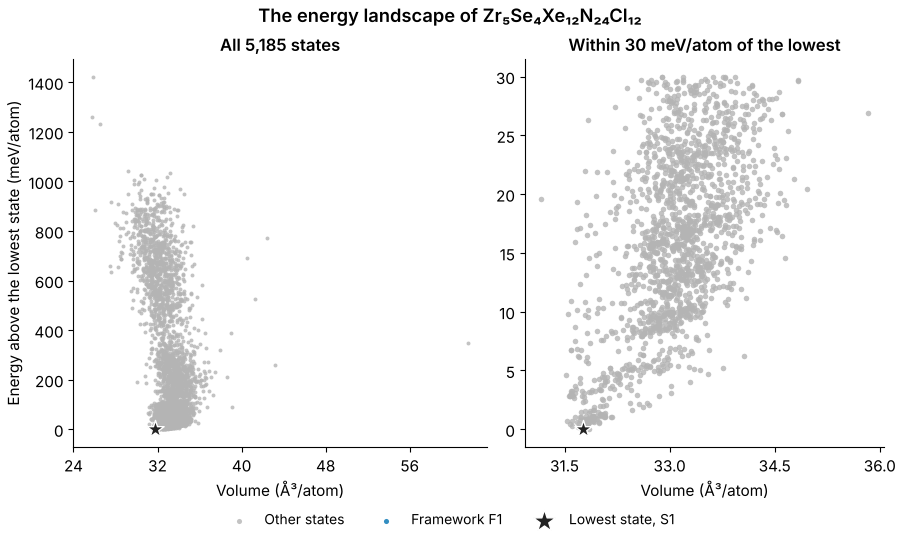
The energy and volume of the 5,185 states that the search relaxed fully, of which 1,665 lie within 30 meV/atom of the lowest. The lowest, S1, has space group P1 and 31.77 Å³/atom. Only the lower starts were followed to the end, so high states are under-counted. A framework's colour marks any state that loosely matches its geometry, in a cell of any size.

## The low-lying structures

S1, with 57 atoms in the cell that was calculated:
P1; a 10.471, b 13.227, c 13.744, α 76.5, β 78.2, γ 85.4
Zr 0.509 0.145 0.759
Zr 0.769 0.925 0.730
Zr 0.116 0.792 0.752
Zr 0.375 0.572 0.728
Zr 0.442 0.859 0.742
Se 0.208 0.884 0.854
Se 0.326 0.779 0.620
Se 0.674 0.835 0.627
Se 0.560 0.936 0.863
Xe 0.296 0.908 0.126
Xe 0.303 0.235 0.124
Xe 0.951 0.131 0.116
Xe 0.942 0.797 0.113
Xe 0.603 0.675 0.091
Xe 0.992 0.232 0.387
Xe 0.655 0.464 0.375
Xe 0.973 0.901 0.376
Xe 0.763 0.497 0.856
Xe 0.636 0.124 0.373
Xe 0.606 0.799 0.357
Xe 0.949 0.462 0.111
N 0.925 0.068 0.878
N 0.312 0.661 0.339
N 0.106 0.173 0.662
N 0.905 0.418 0.607
N 0.590 0.375 0.143
N 0.020 0.537 0.351
N 0.046 0.319 0.823
N 0.014 0.695 0.638
N 0.305 0.401 0.384
N 0.597 0.037 0.132
N 0.270 0.034 0.439
N 0.285 0.537 0.133
N 0.254 0.613 0.089
N 0.337 0.324 0.370
N 0.664 0.006 0.072
N 0.315 0.010 0.368
N 0.080 0.342 0.885
N 0.962 0.606 0.367
N 0.644 0.313 0.109
N 0.969 0.658 0.590
N 0.246 0.688 0.402
N 0.166 0.232 0.605
N 0.836 0.357 0.614
N 0.874 0.024 0.839
Cl 0.421 0.042 0.642
Cl 0.460 0.677 0.844
Cl 0.304 0.139 0.864
Cl 0.490 0.292 0.630
Cl 0.393 0.426 0.859
Cl 0.257 0.509 0.629
Cl 0.628 0.206 0.859
Cl 0.143 0.611 0.843
Cl 0.011 0.940 0.637
Cl 0.739 0.107 0.642
Cl 0.582 0.575 0.625
Cl 0.873 0.776 0.845
Zr has 2 to 5 Cl at 2.33–2.70 Å (uncounted ones from 2.65, among them N); N–N contacts of 1.10 Å.
Volume 31.77 Å³/atom. Energy 0.0 meV/atom.
By those neighbours, the Zr polyhedra share corners and edges with one another and form chains; no two Se share an anion; no two Xe share an anion. All the bonds between cations and anions together form isolated groups and chains.

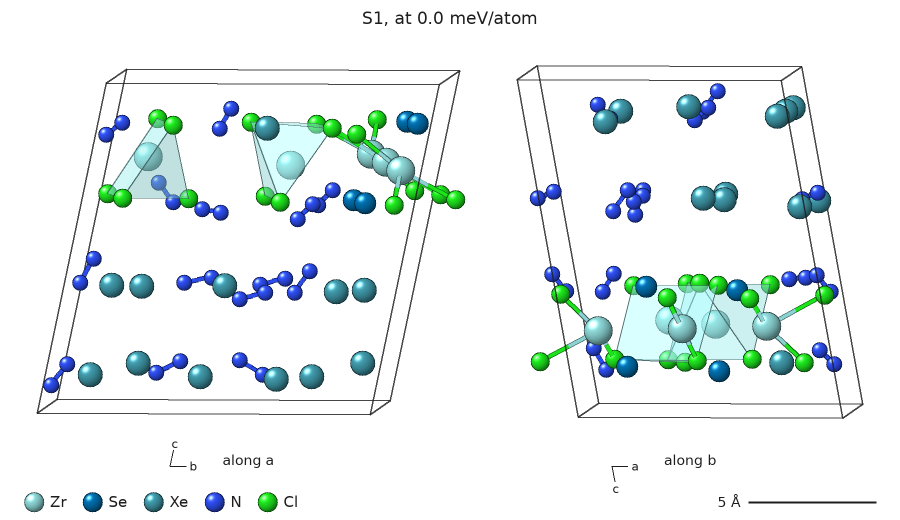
S1, at 0.0 meV/atom, seen along a (left) and along b (right), with its conventional cell outlined. Polyhedra are drawn round Zr where four to nine neighbours enclose it.

S2, with 57 atoms in the cell that was calculated:
P1; a 10.459, b 13.186, c 13.571, α 76.9, β 85.9, γ 86.0
Zr 0.328 0.656 0.759
Zr 0.076 0.888 0.732
Zr 0.725 0.013 0.752
Zr 0.476 0.245 0.729
Zr 0.400 0.951 0.743
Se 0.597 0.875 0.855
Se 0.556 0.085 0.622
Se 0.203 0.026 0.630
Se 0.244 0.817 0.864
Xe 0.468 0.093 0.108
Xe 0.769 0.865 0.123
Xe 0.124 0.975 0.093
Xe 0.071 0.633 0.122
Xe 0.416 0.420 0.110
Xe 0.959 0.742 0.394
Xe 0.290 0.519 0.381
Xe 0.985 0.071 0.368
Xe 0.044 0.258 0.858
Xe 0.320 0.862 0.375
Xe 0.339 0.192 0.372
Xe 0.430 0.738 0.121
N 0.876 0.675 0.889
N 0.638 0.327 0.353
N 0.764 0.662 0.672
N 0.979 0.445 0.615
N 0.766 0.484 0.154
N 0.940 0.444 0.371
N 0.763 0.447 0.855
N 0.864 0.161 0.635
N 0.622 0.660 0.372
N 0.056 0.343 0.109
N 0.659 0.927 0.435
N 0.812 0.169 0.092
N 0.778 0.211 0.152
N 0.642 0.575 0.388
N 0.114 0.271 0.135
N 0.650 0.981 0.361
N 0.725 0.396 0.925
N 0.987 0.374 0.352
N 0.728 0.555 0.104
N 0.923 0.218 0.584
N 0.699 0.268 0.403
N 0.721 0.632 0.614
N 0.042 0.508 0.616
N 0.935 0.737 0.844
Cl 0.452 0.814 0.643
Cl 0.352 0.088 0.844
Cl 0.502 0.617 0.861
Cl 0.387 0.567 0.631
Cl 0.421 0.332 0.859
Cl 0.627 0.353 0.629
Cl 0.178 0.548 0.860
Cl 0.672 0.154 0.842
Cl 0.863 0.914 0.639
Cl 0.133 0.746 0.644
Cl 0.301 0.290 0.627
Cl 0.937 0.984 0.846
Zr has 2 to 5 Cl at 2.33–2.70 Å (uncounted ones from 2.67, among them N); N–N contacts of 1.10 Å.
Volume 31.85 Å³/atom. Energy 0.0 meV/atom.
By those neighbours, the Zr polyhedra share corners and edges with one another and form chains; no two Se share an anion; no two Xe share an anion. All the bonds between cations and anions together form isolated groups and chains.

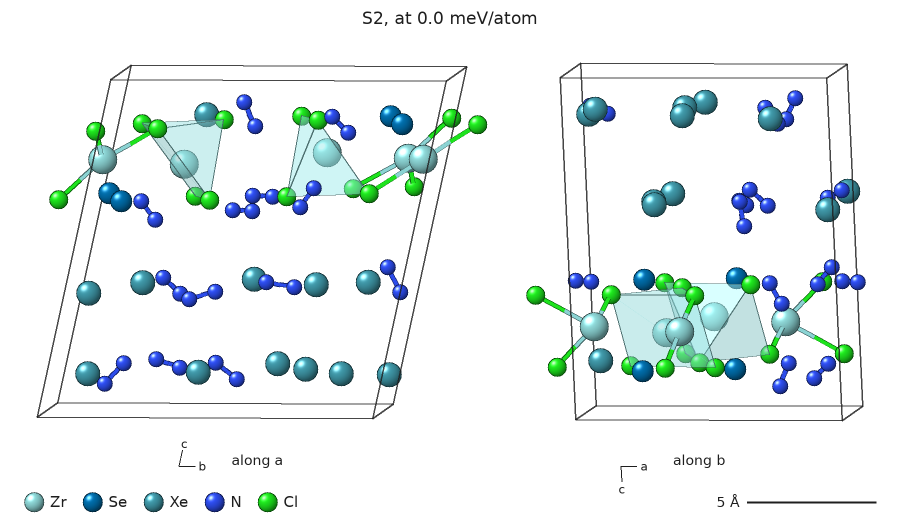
S2, at 0.0 meV/atom, seen along a (left) and along b (right), with its conventional cell outlined. Polyhedra are drawn round Zr where four to nine neighbours enclose it.

S3, with 57 atoms in the cell that was calculated:
P1; a 10.482, b 13.133, c 13.737, α 79.0, β 77.1, γ 86.4
Zr 0.555 0.131 0.749
Zr 0.810 0.907 0.730
Zr 0.154 0.774 0.753
Zr 0.409 0.551 0.728
Zr 0.482 0.840 0.741
Se 0.247 0.871 0.854
Se 0.366 0.755 0.621
Se 0.718 0.807 0.631
Se 0.596 0.927 0.859
Xe 0.914 0.455 0.123
Xe 0.273 0.556 0.110
Xe 0.973 0.791 0.117
Xe 0.619 0.691 0.089
Xe 0.568 0.321 0.107
Xe 0.986 0.924 0.373
Xe 0.662 0.139 0.368
Xe 0.632 0.809 0.358
Xe 0.798 0.488 0.847
Xe 0.277 0.686 0.364
Xe 0.598 0.472 0.367
Xe 0.314 0.937 0.117
N 0.960 0.055 0.885
N 0.236 0.391 0.393
N 0.141 0.156 0.660
N 0.957 0.392 0.610
N 0.965 0.107 0.125
N 0.022 0.195 0.423
N 0.077 0.299 0.834
N 0.050 0.672 0.640
N 0.318 0.006 0.428
N 0.631 0.025 0.133
N 0.924 0.610 0.382
N 0.204 0.262 0.160
N 0.240 0.227 0.092
N 0.313 0.061 0.358
N 0.701 0.999 0.070
N 0.948 0.529 0.375
N 0.099 0.327 0.898
N 0.975 0.250 0.370
N 0.912 0.172 0.087
N 0.004 0.633 0.593
N 0.302 0.330 0.364
N 0.217 0.199 0.600
N 0.888 0.337 0.601
N 0.913 0.013 0.840
Cl 0.470 0.018 0.637
Cl 0.493 0.661 0.843
Cl 0.346 0.133 0.852
Cl 0.545 0.272 0.619
Cl 0.419 0.409 0.857
Cl 0.291 0.484 0.628
Cl 0.672 0.198 0.849
Cl 0.174 0.595 0.843
Cl 0.056 0.918 0.638
Cl 0.788 0.084 0.636
Cl 0.617 0.550 0.624
Cl 0.908 0.765 0.847
Zr has 2 to 5 Cl at 2.33–2.71 Å (uncounted ones from 2.67, among them N); N–N contacts of 1.10 Å.
Volume 31.74 Å³/atom. Energy +0.1 meV/atom.
By those neighbours, the Zr polyhedra share corners and edges with one another and form chains; no two Se share an anion; no two Xe share an anion. All the bonds between cations and anions together form isolated groups and chains.

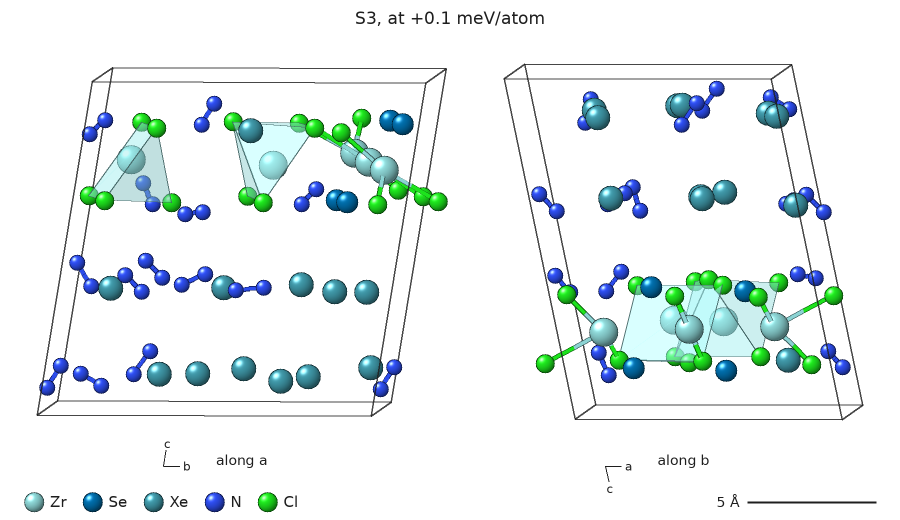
S3, at +0.1 meV/atom, seen along a (left) and along b (right), with its conventional cell outlined. Polyhedra are drawn round Zr where four to nine neighbours enclose it.

S4, with 57 atoms in the cell that was calculated:
P1; a 10.517, b 13.140, c 13.556, α 75.8, β 86.7, γ 85.6
Zr 0.482 0.612 0.754
Zr 0.232 0.847 0.732
Zr 0.879 0.968 0.754
Zr 0.630 0.202 0.731
Zr 0.556 0.907 0.742
Se 0.756 0.827 0.855
Se 0.709 0.045 0.623
Se 0.356 0.989 0.631
Se 0.404 0.770 0.862
Xe 0.982 0.130 0.118
Xe 0.288 0.914 0.090
Xe 0.633 0.020 0.112
Xe 0.590 0.670 0.121
Xe 0.927 0.465 0.118
Xe 0.466 0.795 0.374
Xe 0.802 0.561 0.390
Xe 0.482 0.136 0.360
Xe 0.203 0.216 0.846
Xe 0.827 0.897 0.393
Xe 0.837 0.237 0.372
Xe 0.941 0.790 0.121
N 0.037 0.632 0.882
N 0.146 0.398 0.358
N 0.954 0.627 0.659
N 0.131 0.416 0.600
N 0.278 0.551 0.146
N 0.427 0.482 0.390
N 0.930 0.407 0.837
N 0.016 0.122 0.639
N 0.120 0.690 0.415
N 0.564 0.388 0.095
N 0.168 0.995 0.355
N 0.323 0.234 0.100
N 0.268 0.309 0.100
N 0.158 0.671 0.345
N 0.636 0.321 0.113
N 0.141 0.038 0.414
N 0.877 0.351 0.895
N 0.499 0.434 0.358
N 0.234 0.604 0.079
N 0.075 0.180 0.589
N 0.178 0.320 0.346
N 0.864 0.605 0.635
N 0.203 0.473 0.598
N 0.097 0.694 0.842
Cl 0.604 0.773 0.639
Cl 0.509 0.041 0.845
Cl 0.656 0.566 0.858
Cl 0.534 0.528 0.624
Cl 0.571 0.285 0.862
Cl 0.781 0.313 0.637
Cl 0.334 0.503 0.855
Cl 0.826 0.106 0.846
Cl 0.018 0.877 0.638
Cl 0.286 0.709 0.640
Cl 0.459 0.251 0.623
Cl 0.094 0.939 0.847
Zr has 2 to 5 Cl at 2.33–2.70 Å (uncounted ones from 2.64, among them N); N–N contacts of 1.10 Å.
Volume 31.75 Å³/atom. Energy +0.1 meV/atom.
By those neighbours, the Zr polyhedra share corners and edges with one another and form chains; no two Se share an anion; no two Xe share an anion. All the bonds between cations and anions together form isolated groups and chains.

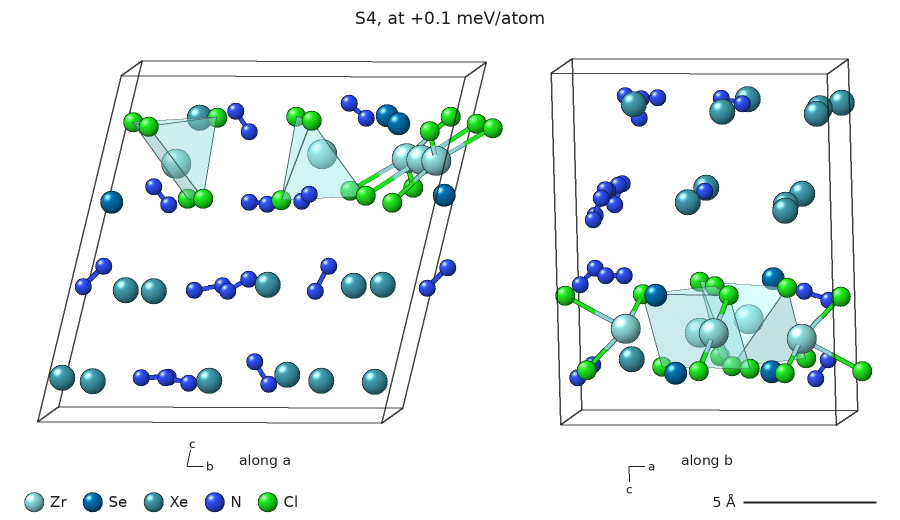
S4, at +0.1 meV/atom, seen along a (left) and along b (right), with its conventional cell outlined. Polyhedra are drawn round Zr where four to nine neighbours enclose it.

S5, with 57 atoms in the cell that was calculated:
P1; a 10.471, b 13.218, c 13.720, α 76.4, β 78.9, γ 85.4
Zr 0.528 0.147 0.762
Zr 0.787 0.927 0.735
Zr 0.135 0.794 0.756
Zr 0.394 0.572 0.733
Zr 0.461 0.860 0.746
Se 0.230 0.885 0.859
Se 0.343 0.781 0.625
Se 0.692 0.835 0.632
Se 0.580 0.938 0.867
Xe 0.311 0.911 0.133
Xe 0.603 0.345 0.120
Xe 0.959 0.142 0.124
Xe 0.954 0.809 0.116
Xe 0.618 0.679 0.093
Xe 0.003 0.240 0.389
Xe 0.665 0.466 0.377
Xe 0.989 0.904 0.381
Xe 0.793 0.505 0.847
Xe 0.652 0.120 0.383
Xe 0.618 0.803 0.360
Xe 0.959 0.476 0.113
N 0.943 0.068 0.887
N 0.331 0.657 0.345
N 0.118 0.176 0.669
N 0.925 0.421 0.604
N 0.259 0.276 0.125
N 0.034 0.546 0.354
N 0.069 0.321 0.832
N 0.033 0.698 0.641
N 0.319 0.398 0.389
N 0.605 0.046 0.137
N 0.292 0.026 0.436
N 0.298 0.546 0.139
N 0.266 0.619 0.091
N 0.346 0.321 0.372
N 0.674 0.015 0.078
N 0.316 0.054 0.353
N 0.102 0.342 0.896
N 0.968 0.611 0.369
N 0.317 0.210 0.102
N 0.989 0.661 0.592
N 0.263 0.686 0.405
N 0.180 0.232 0.611
N 0.852 0.361 0.615
N 0.893 0.025 0.846
Cl 0.438 0.043 0.646
Cl 0.481 0.677 0.848
Cl 0.325 0.141 0.867
Cl 0.506 0.294 0.633
Cl 0.414 0.427 0.864
Cl 0.272 0.509 0.635
Cl 0.650 0.209 0.861
Cl 0.164 0.612 0.848
Cl 0.029 0.943 0.642
Cl 0.757 0.108 0.646
Cl 0.597 0.575 0.628
Cl 0.894 0.778 0.850
Zr has 2 to 5 Cl at 2.33–2.69 Å (uncounted ones from 2.65, among them N); N–N contacts of 1.10 Å.
Volume 31.76 Å³/atom. Energy +0.1 meV/atom.
By those neighbours, the Zr polyhedra share corners and edges with one another and form chains; no two Se share an anion; no two Xe share an anion. All the bonds between cations and anions together form isolated groups and chains.

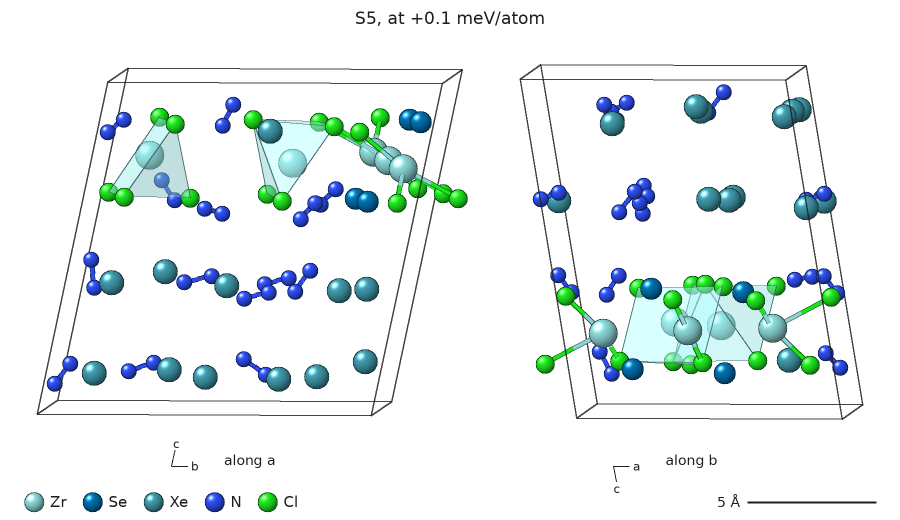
S5, at +0.1 meV/atom, seen along a (left) and along b (right), with its conventional cell outlined. Polyhedra are drawn round Zr where four to nine neighbours enclose it.

S6, with 57 atoms in the cell that was calculated:
P1; a 10.501, b 13.132, c 14.481, α 114.7, β 91.0, γ 94.2
Zr 0.522 0.616 0.256
Zr 0.772 0.855 0.275
Zr 0.122 0.971 0.250
Zr 0.375 0.208 0.269
Zr 0.447 0.913 0.265
Se 0.234 0.806 0.153
Se 0.307 0.078 0.381
Se 0.659 0.019 0.375
Se 0.585 0.749 0.145
Xe 0.968 0.047 0.870
Xe 0.669 0.838 0.910
Xe 0.332 0.962 0.890
Xe 0.368 0.594 0.886
Xe 0.016 0.381 0.879
Xe 0.593 0.897 0.643
Xe 0.204 0.334 0.623
Xe 0.552 0.227 0.648
Xe 0.787 0.191 0.147
Xe 0.219 0.992 0.617
Xe 0.254 0.659 0.624
Xe 0.024 0.722 0.885
N 0.950 0.608 0.122
N 0.894 0.482 0.629
N 0.067 0.649 0.341
N 0.889 0.447 0.384
N 0.697 0.510 0.853
N 0.617 0.584 0.627
N 0.061 0.389 0.157
N 0.998 0.150 0.360
N 0.932 0.767 0.576
N 0.388 0.320 0.914
N 0.872 0.118 0.651
N 0.641 0.173 0.902
N 0.685 0.253 0.906
N 0.899 0.757 0.643
N 0.312 0.251 0.888
N 0.908 0.128 0.585
N 0.106 0.316 0.102
N 0.550 0.515 0.627
N 0.735 0.549 0.932
N 0.944 0.220 0.406
N 0.858 0.405 0.636
N 0.152 0.625 0.371
N 0.816 0.508 0.407
N 0.895 0.678 0.165
Cl 0.412 0.803 0.369
Cl 0.482 0.020 0.158
Cl 0.334 0.547 0.152
Cl 0.485 0.561 0.386
Cl 0.419 0.260 0.136
Cl 0.235 0.341 0.360
Cl 0.658 0.485 0.156
Cl 0.165 0.085 0.154
Cl 0.998 0.907 0.368
Cl 0.730 0.739 0.369
Cl 0.558 0.281 0.376
Cl 0.896 0.920 0.157
Zr has 2 to 5 Cl at 2.33–2.70 Å (uncounted ones from 2.64, among them N); N–N contacts of 1.10 Å.
Volume 31.69 Å³/atom. Energy +0.2 meV/atom.
By those neighbours, the Zr polyhedra share corners and edges with one another and form chains; no two Se share an anion; no two Xe share an anion. All the bonds between cations and anions together form isolated groups and chains.

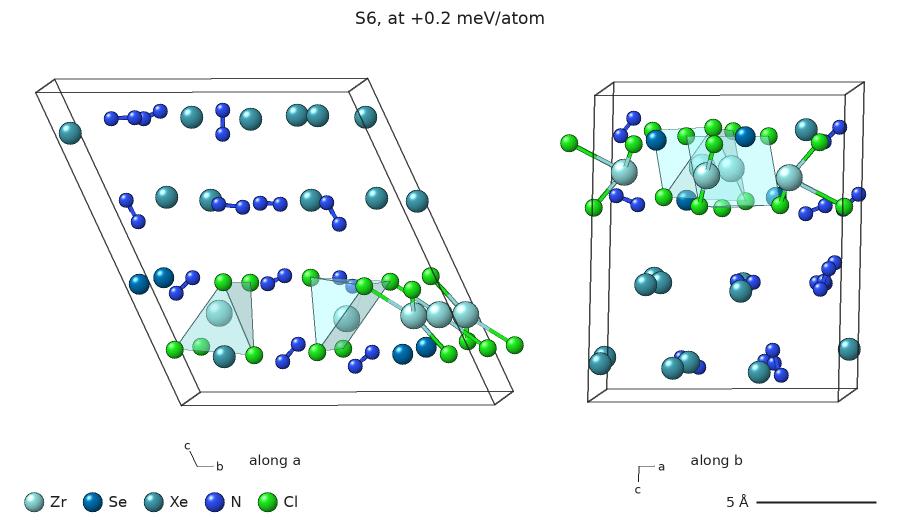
S6, at +0.2 meV/atom, seen along a (left) and along b (right), with its conventional cell outlined. Polyhedra are drawn round Zr where four to nine neighbours enclose it.

S7, with 57 atoms in the cell that was calculated:
P1; a 10.522, b 13.090, c 13.780, α 83.2, β 73.2, γ 85.1
Zr 0.925 0.178 0.725
Zr 0.177 0.945 0.712
Zr 0.519 0.818 0.742
Zr 0.775 0.589 0.742
Zr 0.847 0.886 0.726
Se 0.600 0.937 0.831
Se 0.745 0.776 0.617
Se 0.092 0.833 0.618
Se 0.952 0.985 0.840
Xe 0.625 0.975 0.100
Xe 0.967 0.756 0.087
Xe 0.602 0.295 0.117
Xe 0.944 0.411 0.125
Xe 0.297 0.545 0.125
Xe 0.989 0.885 0.353
Xe 0.620 0.771 0.359
Xe 0.945 0.557 0.378
Xe 0.156 0.546 0.857
Xe 0.648 0.096 0.377
Xe 0.594 0.436 0.384
Xe 0.973 0.093 0.097
N 0.295 0.106 0.874
N 0.306 0.268 0.374
N 0.501 0.189 0.655
N 0.315 0.410 0.633
N 0.261 0.227 0.136
N 0.028 0.169 0.362
N 0.412 0.330 0.856
N 0.431 0.691 0.641
N 0.310 0.008 0.317
N 0.651 0.616 0.116
N 0.273 0.693 0.389
N 0.303 0.850 0.126
N 0.292 0.900 0.059
N 0.321 0.981 0.393
N 0.608 0.685 0.081
N 0.273 0.609 0.406
N 0.449 0.385 0.895
N 0.951 0.230 0.356
N 0.310 0.159 0.097
N 0.391 0.643 0.598
N 0.250 0.340 0.360
N 0.583 0.238 0.613
N 0.255 0.369 0.598
N 0.263 0.062 0.823
Cl 0.849 0.052 0.615
Cl 0.846 0.724 0.844
Cl 0.707 0.195 0.829
Cl 0.928 0.305 0.591
Cl 0.775 0.470 0.882
Cl 0.667 0.503 0.652
Cl 0.031 0.257 0.821
Cl 0.531 0.656 0.850
Cl 0.431 0.940 0.617
Cl 0.166 0.113 0.612
Cl 0.994 0.569 0.641
Cl 0.264 0.818 0.834
Zr has 2 to 5 Cl at 2.33–2.69 Å (uncounted ones from 2.66, among them N); N–N contacts of 1.10 Å.
Volume 31.60 Å³/atom. Energy +0.3 meV/atom.
By those neighbours, the Zr polyhedra share corners and edges with one another and form chains; no two Se share an anion; no two Xe share an anion. All the bonds between cations and anions together form isolated groups and chains.

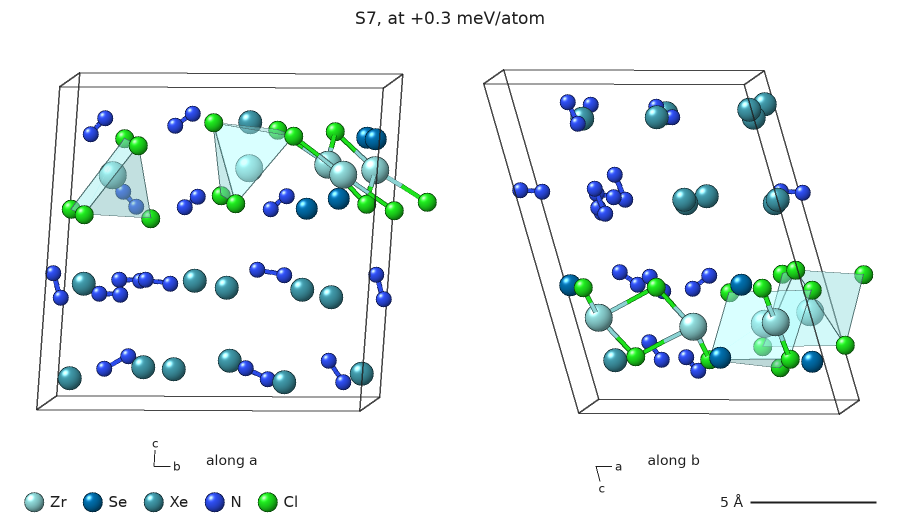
S7, at +0.3 meV/atom, seen along a (left) and along b (right), with its conventional cell outlined. Polyhedra are drawn round Zr where four to nine neighbours enclose it.

S8, with 57 atoms in the cell that was calculated:
P1; a 10.488, b 13.158, c 13.936, α 76.6, β 75.8, γ 85.7
Zr 0.657 0.912 0.760
Zr 0.414 0.146 0.736
Zr 0.056 0.269 0.755
Zr 0.813 0.503 0.729
Zr 0.735 0.207 0.745
Se 0.906 0.131 0.858
Se 0.919 0.341 0.624
Se 0.564 0.283 0.632
Se 0.552 0.074 0.866
Xe 0.419 0.539 0.109
Xe 0.690 0.966 0.127
Xe 0.054 0.084 0.120
Xe 0.076 0.411 0.106
Xe 0.721 0.300 0.109
Xe 0.729 0.082 0.383
Xe 0.070 0.852 0.391
Xe 0.759 0.428 0.360
Xe 0.356 0.524 0.833
Xe 0.084 0.192 0.392
Xe 0.120 0.526 0.372
Xe 0.037 0.749 0.132
N 0.249 0.998 0.851
N 0.428 0.698 0.359
N 0.145 0.923 0.674
N 0.343 0.718 0.595
N 0.377 0.833 0.141
N 0.694 0.784 0.395
N 0.086 0.718 0.856
N 0.223 0.418 0.638
N 0.396 0.979 0.354
N 0.378 0.189 0.142
N 0.403 0.328 0.414
N 0.766 0.608 0.096
N 0.707 0.679 0.105
N 0.371 0.006 0.426
N 0.396 0.222 0.060
N 0.435 0.290 0.349
N 0.023 0.650 0.892
N 0.767 0.721 0.381
N 0.352 0.901 0.086
N 0.294 0.475 0.587
N 0.464 0.620 0.347
N 0.074 0.898 0.639
N 0.417 0.774 0.591
N 0.178 0.939 0.898
Cl 0.809 0.069 0.644
Cl 0.661 0.346 0.843
Cl 0.806 0.868 0.863
Cl 0.741 0.823 0.630
Cl 0.721 0.590 0.858
Cl 0.989 0.610 0.635
Cl 0.482 0.805 0.861
Cl 0.979 0.410 0.845
Cl 0.223 0.172 0.642
Cl 0.488 0.004 0.647
Cl 0.671 0.548 0.620
Cl 0.247 0.244 0.849
Zr has 2 to 5 Cl at 2.33–2.69 Å (uncounted ones from 2.65, among them N); N–N contacts of 1.10 Å.
Volume 31.80 Å³/atom. Energy +0.4 meV/atom.
By those neighbours, the Zr polyhedra share corners and edges with one another and form chains; no two Se share an anion; no two Xe share an anion. All the bonds between cations and anions together form isolated groups and chains.

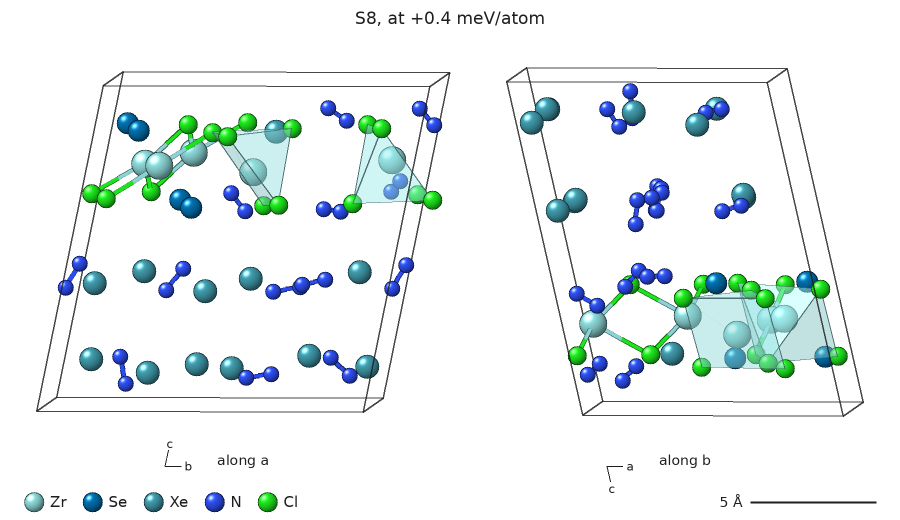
S8, at +0.4 meV/atom, seen along a (left) and along b (right), with its conventional cell outlined. Polyhedra are drawn round Zr where four to nine neighbours enclose it.

S9, with 57 atoms in the cell that was calculated:
P1; a 10.501, b 13.132, c 14.486, α 112.6, β 97.6, γ 94.2
Zr 0.516 0.609 0.246
Zr 0.774 0.846 0.268
Zr 0.120 0.963 0.246
Zr 0.371 0.203 0.267
Zr 0.447 0.906 0.255
Se 0.217 0.804 0.144
Se 0.326 0.066 0.376
Se 0.677 0.008 0.367
Se 0.568 0.745 0.137
Xe 0.570 0.177 0.893
Xe 0.266 0.940 0.878
Xe 0.920 0.049 0.890
Xe 0.960 0.710 0.885
Xe 0.619 0.499 0.888
Xe 0.988 0.770 0.611
Xe 0.661 0.553 0.625
Xe 0.971 0.104 0.629
Xe 0.777 0.192 0.159
Xe 0.627 0.887 0.628
Xe 0.615 0.219 0.626
Xe 0.613 0.836 0.905
N 0.924 0.598 0.110
N 0.321 0.359 0.650
N 0.108 0.636 0.331
N 0.909 0.435 0.394
N 0.253 0.567 0.843
N 0.013 0.475 0.632
N 0.044 0.385 0.160
N 0.016 0.137 0.363
N 0.330 0.688 0.633
N 0.983 0.417 0.891
N 0.274 0.944 0.566
N 0.226 0.250 0.879
N 0.276 0.328 0.882
N 0.306 0.598 0.615
N 0.912 0.343 0.870
N 0.309 0.018 0.637
N 0.073 0.331 0.089
N 0.969 0.409 0.651
N 0.317 0.635 0.906
N 0.973 0.205 0.415
N 0.245 0.294 0.596
N 0.165 0.621 0.392
N 0.841 0.494 0.392
N 0.879 0.669 0.156
Cl 0.425 0.792 0.358
Cl 0.463 0.021 0.153
Cl 0.316 0.543 0.137
Cl 0.489 0.550 0.375
Cl 0.387 0.261 0.135
Cl 0.247 0.331 0.364
Cl 0.641 0.479 0.152
Cl 0.144 0.084 0.154
Cl 0.014 0.890 0.360
Cl 0.742 0.727 0.361
Cl 0.573 0.273 0.371
Cl 0.880 0.915 0.152
Zr has 2 to 5 Cl at 2.33–2.69 Å (uncounted ones from 2.67, among them N); N–N contacts of 1.10 Å.
Volume 31.78 Å³/atom. Energy +0.4 meV/atom.
By those neighbours, the Zr polyhedra share corners and edges with one another and form chains; no two Se share an anion; no two Xe share an anion. All the bonds between cations and anions together form isolated groups and chains.

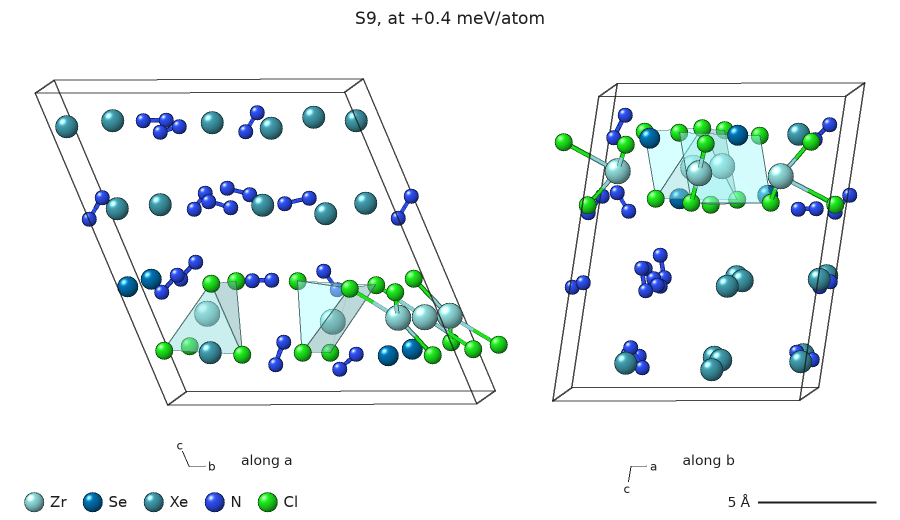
S9, at +0.4 meV/atom, seen along a (left) and along b (right), with its conventional cell outlined. Polyhedra are drawn round Zr where four to nine neighbours enclose it.

S11, with 57 atoms in the cell that was calculated:
P1; a 10.479, b 13.207, c 13.942, α 77.4, β 74.5, γ 85.7
Zr 0.685 0.899 0.758
Zr 0.449 0.134 0.725
Zr 0.090 0.256 0.747
Zr 0.840 0.485 0.732
Zr 0.771 0.192 0.736
Se 0.941 0.116 0.845
Se 0.954 0.329 0.619
Se 0.605 0.268 0.621
Se 0.579 0.065 0.858
Xe 0.393 0.222 0.096
Xe 0.661 0.661 0.118
Xe 0.013 0.776 0.115
Xe 0.040 0.105 0.106
Xe 0.683 0.987 0.117
Xe 0.684 0.768 0.386
Xe 0.020 0.549 0.371
Xe 0.714 0.123 0.365
Xe 0.380 0.499 0.872
Xe 0.046 0.882 0.375
Xe 0.086 0.202 0.376
Xe 0.028 0.432 0.112
N 0.279 0.990 0.838
N 0.369 0.352 0.399
N 0.147 0.918 0.668
N 0.364 0.683 0.637
N 0.338 0.519 0.160
N 0.640 0.478 0.389
N 0.124 0.710 0.847
N 0.257 0.407 0.637
N 0.339 0.698 0.401
N 0.342 0.908 0.083
N 0.373 0.999 0.431
N 0.739 0.302 0.085
N 0.679 0.367 0.112
N 0.357 0.631 0.364
N 0.356 0.853 0.150
N 0.387 0.976 0.357
N 0.058 0.644 0.874
N 0.717 0.430 0.348
N 0.324 0.598 0.119
N 0.331 0.464 0.591
N 0.429 0.320 0.334
N 0.121 0.869 0.622
N 0.424 0.751 0.631
N 0.207 0.931 0.884
Cl 0.843 0.051 0.637
Cl 0.691 0.326 0.842
Cl 0.832 0.859 0.860
Cl 0.772 0.803 0.632
Cl 0.746 0.570 0.865
Cl 0.017 0.594 0.637
Cl 0.507 0.796 0.862
Cl 0.006 0.392 0.844
Cl 0.262 0.163 0.629
Cl 0.524 0.988 0.640
Cl 0.696 0.530 0.627
Cl 0.280 0.233 0.839
Zr has 2 to 5 Cl at 2.33–2.69 Å (uncounted ones from 2.64, among them N); N–N contacts of 1.10 Å.
Volume 31.83 Å³/atom. Energy +0.4 meV/atom.
By those neighbours, the Zr polyhedra share corners and edges with one another and form chains; no two Se share an anion; no two Xe share an anion. All the bonds between cations and anions together form isolated groups and chains.

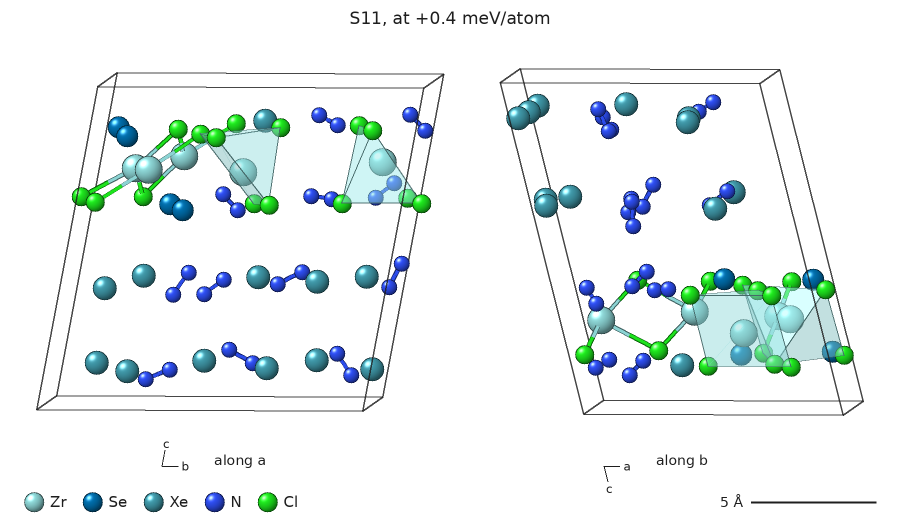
S11, at +0.4 meV/atom, seen along a (left) and along b (right), with its conventional cell outlined. Polyhedra are drawn round Zr where four to nine neighbours enclose it.

S30, with 57 atoms in the cell that was calculated:
P1; a 10.479, b 13.163, c 13.829, α 77.2, β 77.7, γ 85.6
Zr 0.531 0.134 0.756
Zr 0.790 0.911 0.734
Zr 0.136 0.778 0.757
Zr 0.394 0.557 0.728
Zr 0.462 0.844 0.747
Se 0.229 0.870 0.860
Se 0.346 0.765 0.625
Se 0.697 0.816 0.634
Se 0.579 0.926 0.865
Xe 0.260 0.597 0.114
Xe 0.281 0.918 0.129
Xe 0.917 0.823 0.107
Xe 0.910 0.484 0.109
Xe 0.560 0.354 0.111
Xe 0.962 0.920 0.378
Xe 0.627 0.148 0.380
Xe 0.926 0.597 0.368
Xe 0.787 0.487 0.841
Xe 0.595 0.822 0.359
Xe 0.573 0.483 0.366
Xe 0.918 0.151 0.119
N 0.943 0.060 0.880
N 0.272 0.339 0.355
N 0.125 0.162 0.658
N 0.937 0.390 0.610
N 0.564 0.058 0.139
N 0.991 0.202 0.416
N 0.074 0.305 0.827
N 0.033 0.679 0.646
N 0.278 0.067 0.357
N 0.584 0.707 0.120
N 0.229 0.703 0.417
N 0.212 0.286 0.137
N 0.265 0.224 0.100
N 0.290 0.020 0.431
N 0.626 0.680 0.049
N 0.297 0.683 0.351
N 0.093 0.333 0.892
N 0.956 0.266 0.361
N 0.633 0.024 0.082
N 0.983 0.639 0.604
N 0.226 0.407 0.384
N 0.193 0.208 0.595
N 0.863 0.345 0.594
N 0.894 0.016 0.841
Cl 0.444 0.025 0.645
Cl 0.480 0.661 0.845
Cl 0.326 0.131 0.862
Cl 0.514 0.278 0.627
Cl 0.409 0.411 0.856
Cl 0.275 0.496 0.629
Cl 0.652 0.199 0.852
Cl 0.162 0.597 0.845
Cl 0.034 0.926 0.642
Cl 0.762 0.091 0.641
Cl 0.600 0.560 0.623
Cl 0.892 0.765 0.849
Zr has 2 to 5 Cl at 2.33–2.70 Å (uncounted ones from 2.64, among them N); N–N contacts of 1.10 Å.
Volume 31.87 Å³/atom. Energy +0.8 meV/atom.
By those neighbours, the Zr polyhedra share corners and edges with one another and form chains; no two Se share an anion; no two Xe share an anion. All the bonds between cations and anions together form isolated groups and chains.

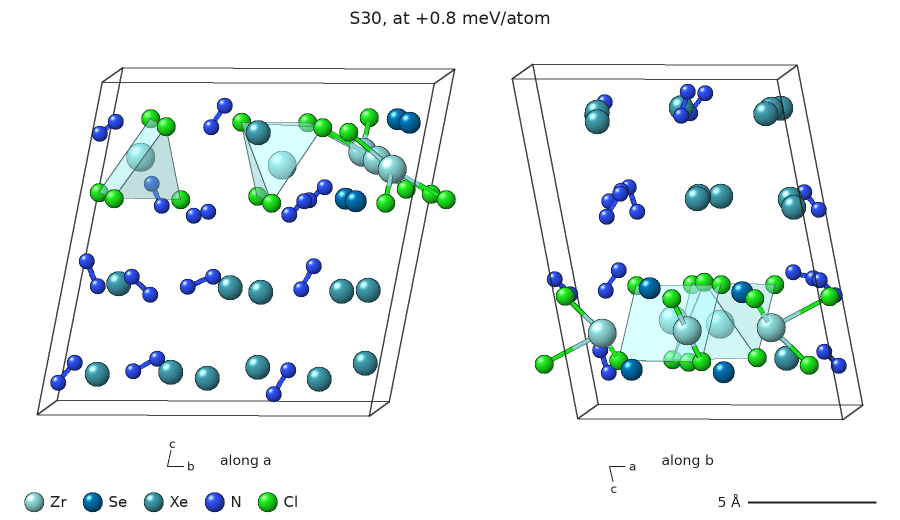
S30, at +0.8 meV/atom, seen along a (left) and along b (right), with its conventional cell outlined. Polyhedra are drawn round Zr where four to nine neighbours enclose it.

S41, with 57 atoms in the cell that was calculated:
P1; a 10.443, b 13.346, c 13.783, α 78.2, β 76.7, γ 85.0
Zr 0.514 0.145 0.756
Zr 0.778 0.926 0.731
Zr 0.126 0.793 0.754
Zr 0.391 0.575 0.725
Zr 0.452 0.859 0.743
Se 0.214 0.886 0.858
Se 0.341 0.778 0.622
Se 0.689 0.830 0.630
Se 0.564 0.942 0.863
Xe 0.288 0.932 0.129
Xe 0.286 0.261 0.111
Xe 0.935 0.157 0.115
Xe 0.927 0.838 0.103
Xe 0.598 0.694 0.089
Xe 0.936 0.614 0.359
Xe 0.592 0.484 0.373
Xe 0.961 0.930 0.375
Xe 0.772 0.502 0.854
Xe 0.624 0.158 0.374
Xe 0.596 0.832 0.353
Xe 0.938 0.482 0.109
N 0.928 0.076 0.875
N 0.305 0.688 0.339
N 0.104 0.174 0.649
N 0.906 0.415 0.606
N 0.560 0.403 0.133
N 0.974 0.216 0.398
N 0.070 0.328 0.807
N 0.026 0.692 0.644
N 0.246 0.433 0.356
N 0.584 0.064 0.134
N 0.287 0.015 0.436
N 0.279 0.570 0.093
N 0.235 0.645 0.108
N 0.285 0.354 0.355
N 0.650 0.035 0.071
N 0.268 0.079 0.377
N 0.088 0.350 0.875
N 0.963 0.299 0.371
N 0.625 0.340 0.108
N 0.977 0.652 0.602
N 0.241 0.709 0.408
N 0.172 0.217 0.584
N 0.847 0.352 0.606
N 0.880 0.031 0.837
Cl 0.431 0.036 0.643
Cl 0.469 0.681 0.843
Cl 0.305 0.142 0.862
Cl 0.496 0.286 0.627
Cl 0.404 0.432 0.851
Cl 0.277 0.514 0.622
Cl 0.630 0.211 0.853
Cl 0.153 0.615 0.842
Cl 0.026 0.936 0.638
Cl 0.750 0.101 0.639
Cl 0.602 0.576 0.621
Cl 0.879 0.782 0.847
Zr has 2 to 5 Cl at 2.33–2.70 Å (uncounted ones from 2.65, among them N); N–N contacts of 1.10 Å.
Volume 32.07 Å³/atom. Energy +1.0 meV/atom.
By those neighbours, the Zr polyhedra share corners and edges with one another and form chains; no two Se share an anion; no two Xe share an anion. All the bonds between cations and anions together form isolated groups and chains.

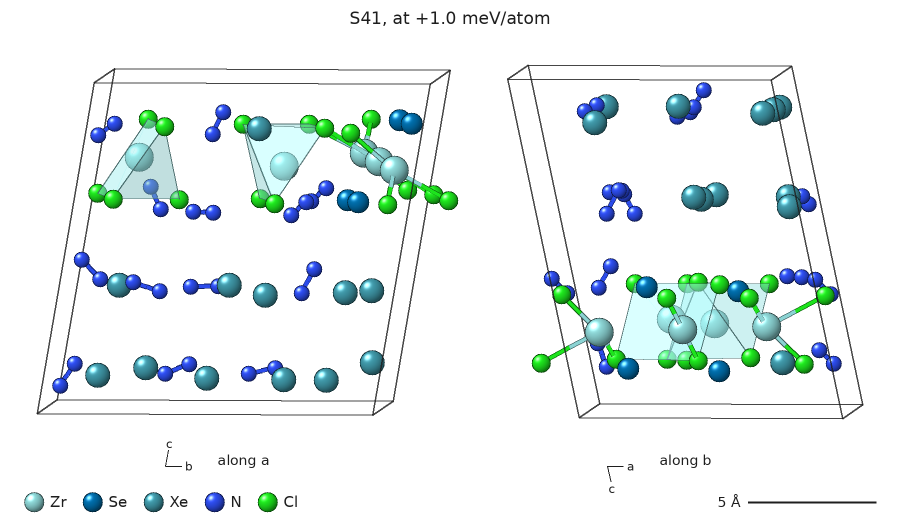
S41, at +1.0 meV/atom, seen along a (left) and along b (right), with its conventional cell outlined. Polyhedra are drawn round Zr where four to nine neighbours enclose it.

S45, with 57 atoms in the cell that was calculated:
P1; a 10.454, b 13.196, c 13.304, α 92.5, β 91.4, γ 94.5
Zr 0.482 0.142 0.247
Zr 0.228 0.917 0.269
Zr 0.876 0.788 0.246
Zr 0.626 0.561 0.272
Zr 0.552 0.852 0.259
Se 0.752 0.898 0.145
Se 0.704 0.751 0.377
Se 0.349 0.806 0.370
Se 0.402 0.953 0.140
Xe 0.945 0.820 0.886
Xe 0.231 0.365 0.888
Xe 0.598 0.266 0.890
Xe 0.583 0.918 0.873
Xe 0.246 0.052 0.880
Xe 0.455 0.413 0.630
Xe 0.812 0.632 0.634
Xe 0.474 0.088 0.622
Xe 0.192 0.508 0.166
Xe 0.824 0.312 0.623
Xe 0.824 0.960 0.608
Xe 0.593 0.592 0.893
N 0.096 0.034 0.153
N 0.193 0.850 0.668
N 0.941 0.170 0.316
N 0.189 0.336 0.394
N 0.968 0.544 0.929
N 0.464 0.721 0.657
N 0.889 0.353 0.125
N 0.010 0.671 0.362
N 0.182 0.599 0.633
N 0.879 0.105 0.896
N 0.105 0.149 0.564
N 0.287 0.736 0.955
N 0.256 0.681 0.893
N 0.140 0.539 0.680
N 0.926 0.146 0.835
N 0.149 0.184 0.634
N 0.916 0.311 0.057
N 0.506 0.776 0.604
N 0.913 0.489 0.877
N 0.065 0.624 0.410
N 0.174 0.884 0.596
N 0.870 0.197 0.369
N 0.150 0.388 0.450
N 0.041 0.082 0.106
Cl 0.601 0.015 0.360
Cl 0.504 0.687 0.159
Cl 0.661 0.155 0.146
Cl 0.532 0.266 0.375
Cl 0.570 0.438 0.145
Cl 0.774 0.481 0.369
Cl 0.338 0.221 0.144
Cl 0.823 0.622 0.157
Cl 0.010 0.917 0.359
Cl 0.281 0.082 0.358
Cl 0.451 0.547 0.378
Cl 0.093 0.788 0.155
Zr has 2 to 5 Cl at 2.33–2.69 Å (uncounted ones from 2.66, among them N); N–N contacts of 1.10 Å.
Volume 32.06 Å³/atom. Energy +1.1 meV/atom.
By those neighbours, the Zr polyhedra share corners and edges with one another and form chains; no two Se share an anion; no two Xe share an anion. All the bonds between cations and anions together form isolated groups and chains.

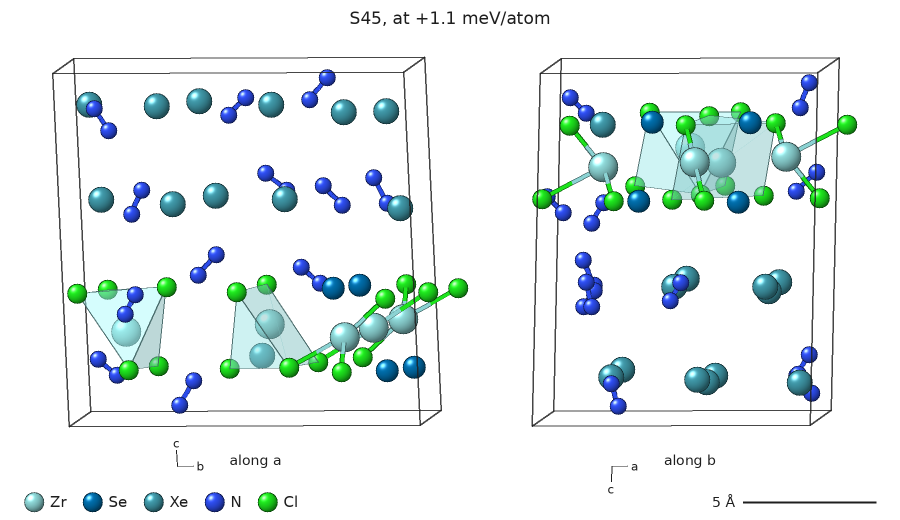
S45, at +1.1 meV/atom, seen along a (left) and along b (right), with its conventional cell outlined. Polyhedra are drawn round Zr where four to nine neighbours enclose it.

S66, with 57 atoms in the cell that was calculated:
P1; a 10.386, b 13.666, c 13.817, α 75.4, β 82.2, γ 78.2
Zr 0.510 0.238 0.883
Zr 0.226 0.268 0.091
Zr 0.870 0.247 0.222
Zr 0.590 0.285 0.431
Zr 0.547 0.259 0.158
Se 0.781 0.139 0.142
Se 0.661 0.384 0.227
Se 0.312 0.376 0.174
Se 0.438 0.134 0.085
Xe 0.403 0.905 0.659
Xe 0.701 0.870 0.097
Xe 0.065 0.887 0.204
Xe 0.183 0.174 0.504
Xe 0.716 0.886 0.419
Xe 0.033 0.629 0.097
Xe 0.371 0.624 0.874
Xe 0.047 0.623 0.443
Xe 0.061 0.894 0.532
Xe 0.398 0.647 0.192
Xe 0.404 0.637 0.542
Xe 0.045 0.891 0.859
N 0.089 0.106 0.965
N 0.712 0.614 0.710
N 0.931 0.322 0.843
N 0.219 0.352 0.657
N 0.425 0.862 0.950
N 0.017 0.580 0.825
N 0.878 0.187 0.668
N 0.968 0.365 0.308
N 0.713 0.655 0.947
N 0.393 0.881 0.311
N 0.758 0.599 0.305
N 0.752 0.853 0.730
N 0.710 0.906 0.778
N 0.725 0.577 0.994
N 0.359 0.952 0.337
N 0.680 0.657 0.329
N 0.867 0.112 0.658
N 0.029 0.644 0.760
N 0.346 0.911 0.985
N 0.013 0.412 0.342
N 0.734 0.623 0.629
N 0.883 0.382 0.783
N 0.195 0.430 0.669
N 0.132 0.152 0.001
Cl 0.588 0.357 0.980
Cl 0.509 0.165 0.337
Cl 0.716 0.131 0.895
Cl 0.544 0.364 0.738
Cl 0.555 0.162 0.578
Cl 0.709 0.386 0.486
Cl 0.396 0.136 0.825
Cl 0.825 0.164 0.400
Cl 0.983 0.360 0.073
Cl 0.272 0.355 0.914
Cl 0.387 0.396 0.421
Cl 0.113 0.154 0.238
Zr has 2 to 5 Cl at 2.33–2.70 Å (uncounted ones from 2.64, among them N); N–N contacts of 1.10 Å.
Volume 32.47 Å³/atom. Energy +1.6 meV/atom.
By those neighbours, the Zr polyhedra share corners and edges with one another and form chains; no two Se share an anion; no two Xe share an anion. All the bonds between cations and anions together form isolated groups and chains.

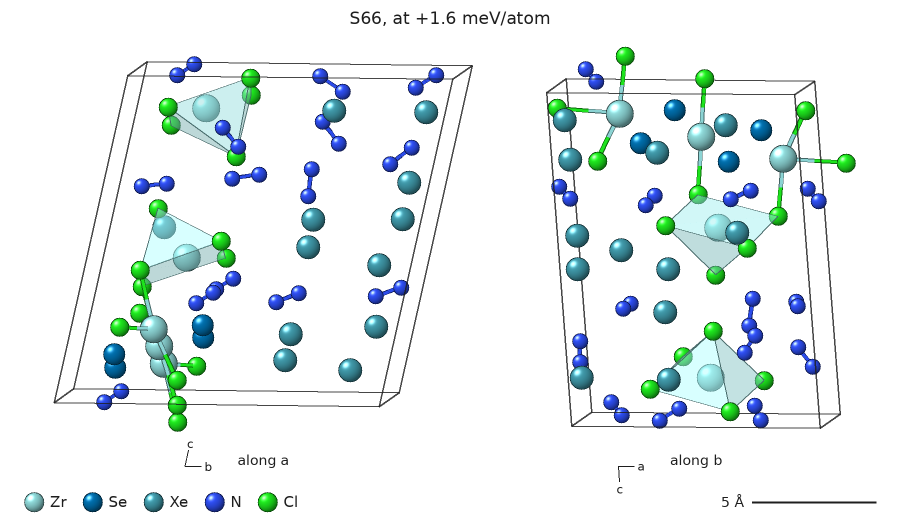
S66, at +1.6 meV/atom, seen along a (left) and along b (right), with its conventional cell outlined. Polyhedra are drawn round Zr where four to nine neighbours enclose it.

S190, with 57 atoms in the cell that was calculated:
P1; a 10.511, b 13.285, c 14.141, α 81.7, β 76.0, γ 78.5
Zr 0.502 0.245 0.899
Zr 0.204 0.314 0.118
Zr 0.875 0.261 0.195
Zr 0.590 0.351 0.394
Zr 0.538 0.283 0.156
Se 0.763 0.146 0.134
Se 0.670 0.417 0.213
Se 0.321 0.415 0.195
Se 0.411 0.165 0.095
Xe 0.279 0.974 0.683
Xe 0.698 0.866 0.068
Xe 0.996 0.882 0.220
Xe 0.042 0.925 0.489
Xe 0.649 0.950 0.457
Xe 0.069 0.639 0.056
Xe 0.372 0.697 0.537
Xe 0.040 0.598 0.409
Xe 0.126 0.249 0.479
Xe 0.392 0.687 0.212
Xe 0.435 0.647 0.839
Xe 0.003 0.759 0.773
N 0.015 0.984 0.928
N 0.735 0.722 0.631
N 0.962 0.252 0.825
N 0.489 0.184 0.611
N 0.339 0.898 0.973
N 0.193 0.465 0.718
N 0.796 0.153 0.625
N 0.827 0.479 0.729
N 0.810 0.565 0.943
N 0.415 0.927 0.307
N 0.696 0.702 0.332
N 0.622 0.893 0.802
N 0.628 0.952 0.739
N 0.715 0.596 0.991
N 0.348 0.001 0.317
N 0.751 0.648 0.278
N 0.874 0.117 0.664
N 0.254 0.398 0.683
N 0.335 0.926 0.044
N 0.894 0.450 0.663
N 0.713 0.673 0.582
N 0.053 0.225 0.772
N 0.523 0.236 0.546
N 0.049 0.038 0.965
Cl 0.608 0.362 0.984
Cl 0.493 0.212 0.338
Cl 0.692 0.118 0.892
Cl 0.561 0.351 0.753
Cl 0.800 0.208 0.377
Cl 0.694 0.434 0.481
Cl 0.359 0.154 0.855
Cl 0.001 0.393 0.243
Cl 0.003 0.327 0.033
Cl 0.293 0.390 0.950
Cl 0.378 0.446 0.433
Cl 0.098 0.152 0.207
Zr has 2 to 5 Cl at 2.32–2.65 Å (uncounted ones from 2.49, among them N); N–N contacts of 1.10 Å.
Volume 32.77 Å³/atom. Energy +5.9 meV/atom.
By those neighbours, the Zr polyhedra share corners and faces with one another and form chains; no two Se share an anion; no two Xe share an anion. All the bonds between cations and anions together form isolated groups and chains.

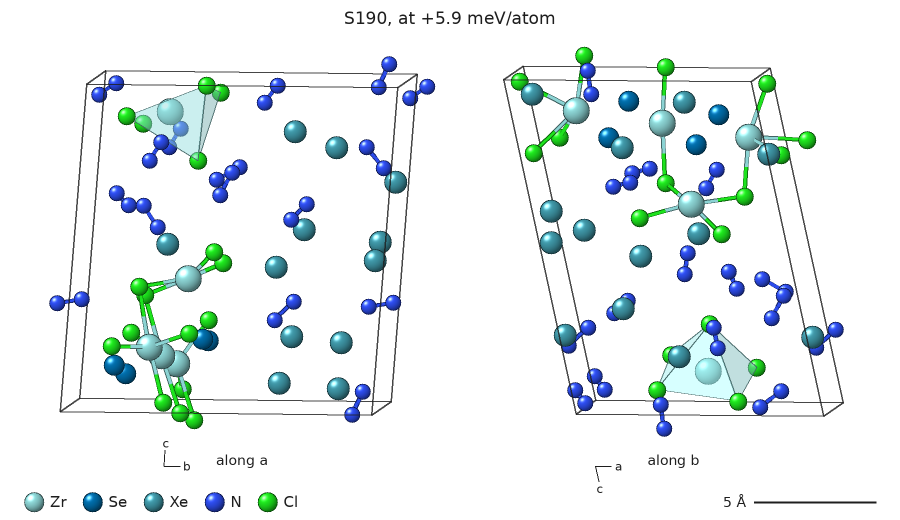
S190, at +5.9 meV/atom, seen along a (left) and along b (right), with its conventional cell outlined. Polyhedra are drawn round Zr where four to nine neighbours enclose it.

S312, with 57 atoms in the cell that was calculated:
P1; a 9.471, b 14.282, c 14.766, α 83.7, β 81.4, γ 73.1
Zr 0.389 0.281 0.866
Zr 0.186 0.353 0.080
Zr 0.862 0.378 0.246
Zr 0.513 0.321 0.294
Zr 0.547 0.375 0.036
Se 0.733 0.279 0.142
Se 0.336 0.436 0.173
Se 0.939 0.483 0.110
Se 0.438 0.217 0.041
Xe 0.617 0.807 0.636
Xe 0.688 0.967 0.155
Xe 0.306 0.751 0.857
Xe 0.078 0.824 0.617
Xe 0.784 0.975 0.422
Xe 0.506 0.736 0.130
Xe 0.951 0.594 0.838
Xe 0.777 0.696 0.345
Xe 0.107 0.126 0.471
Xe 0.060 0.724 0.100
Xe 0.018 0.552 0.562
Xe 0.772 0.886 0.881
N 0.878 0.106 0.954
N 0.406 0.600 0.560
N 0.235 0.003 0.711
N 0.419 0.151 0.587
N 0.124 0.934 0.221
N 0.959 0.331 0.733
N 0.806 0.077 0.663
N 0.686 0.335 0.607
N 0.657 0.542 0.714
N 0.388 0.861 0.412
N 0.175 0.718 0.359
N 0.352 0.966 0.975
N 0.323 0.006 0.037
N 0.554 0.535 0.756
N 0.391 0.914 0.353
N 0.235 0.650 0.325
N 0.834 0.116 0.716
N 0.038 0.279 0.687
N 0.052 0.009 0.215
N 0.681 0.390 0.549
N 0.454 0.615 0.489
N 0.174 0.044 0.771
N 0.510 0.178 0.550
N 0.980 0.066 0.983
Cl 0.296 0.457 0.949
Cl 0.447 0.177 0.298
Cl 0.631 0.317 0.869
Cl 0.323 0.380 0.733
Cl 0.752 0.255 0.363
Cl 0.360 0.389 0.422
Cl 0.463 0.126 0.812
Cl 0.609 0.485 0.280
Cl 0.622 0.516 0.985
Cl 0.122 0.294 0.936
Cl 0.978 0.411 0.362
Cl 0.097 0.239 0.198
Zr has 3 or 4 Cl at 2.31–2.76 Å (uncounted ones from 2.78); N–N contacts of 1.10 Å.
Volume 33.07 Å³/atom. Energy +9.2 meV/atom.
By those neighbours, the Zr polyhedra share corners and edges with one another and form isolated groups; no two Se share an anion; no two Xe share an anion. All the bonds between cations and anions together form isolated groups.

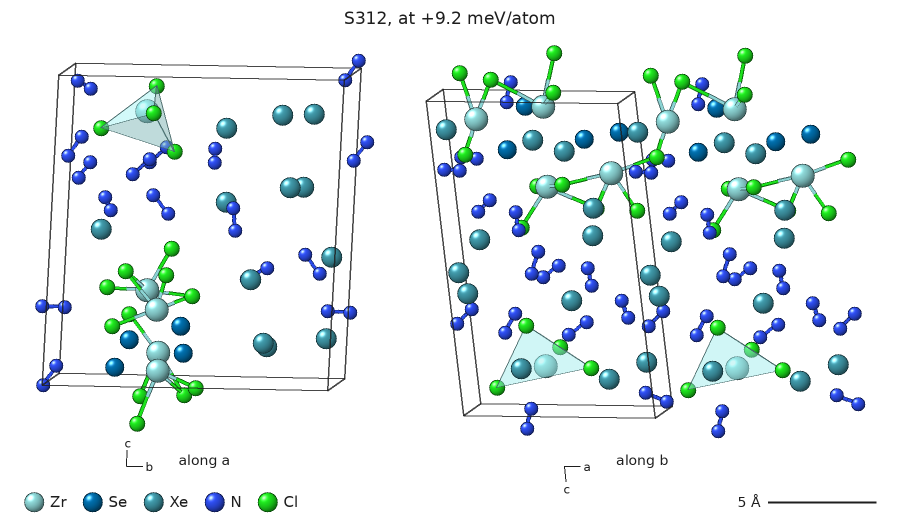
S312, at +9.2 meV/atom, seen along a (left) and along b (right), with its conventional cell outlined. Polyhedra are drawn round Zr where four to nine neighbours enclose it.

S680, with 57 atoms in the cell that was calculated:
P1; a 9.490, b 12.298, c 17.046, α 94.3, β 99.4, γ 98.6
Zr 0.436 0.343 0.539
Zr 0.369 0.565 0.203
Zr 0.530 0.363 0.349
Zr 0.694 0.565 0.649
Zr 0.477 0.598 0.462
Se 0.590 0.574 0.328
Se 0.679 0.448 0.494
Se 0.399 0.540 0.597
Se 0.294 0.412 0.410
Xe 0.297 0.765 0.752
Xe 0.156 0.216 0.969
Xe 0.042 0.116 0.365
Xe 0.073 0.888 0.539
Xe 0.754 0.526 0.134
Xe 0.555 0.411 0.897
Xe 0.879 0.205 0.565
Xe 0.534 0.981 0.610
Xe 0.013 0.559 0.904
Xe 0.743 0.985 0.165
Xe 0.312 0.035 0.204
Xe 0.567 0.740 0.976
N 0.835 0.254 0.817
N 0.064 0.748 0.097
N 0.557 0.174 0.022
N 0.681 0.897 0.401
N 0.818 0.177 0.776
N 0.997 0.810 0.078
N 0.557 0.217 0.080
N 0.647 0.971 0.377
N 0.917 0.778 0.295
N 0.297 0.941 0.976
N 0.694 0.998 0.890
N 0.329 0.083 0.802
N 0.033 0.808 0.298
N 0.198 0.888 0.944
N 0.782 0.024 0.941
N 0.426 0.131 0.787
N 0.040 0.582 0.465
N 0.970 0.570 0.406
N 0.216 0.418 0.750
N 0.156 0.336 0.756
N 0.922 0.888 0.733
N 0.966 0.950 0.784
N 0.927 0.272 0.127
N 0.004 0.274 0.183
Cl 0.942 0.559 0.662
Cl 0.709 0.278 0.301
Cl 0.682 0.659 0.770
Cl 0.376 0.352 0.215
Cl 0.472 0.199 0.430
Cl 0.687 0.721 0.560
Cl 0.443 0.753 0.201
Cl 0.619 0.367 0.674
Cl 0.335 0.512 0.066
Cl 0.354 0.742 0.425
Cl 0.147 0.556 0.243
Cl 0.284 0.210 0.591
Zr has 2 to 4 Cl at 2.31–2.65 Å; N–N contacts of 1.10 Å.
Volume 33.87 Å³/atom. Energy +14.4 meV/atom.
By those neighbours, the Zr polyhedra share corners with one another and form isolated groups; no two Se share an anion; no two Xe share an anion. All the bonds between cations and anions together form isolated groups.

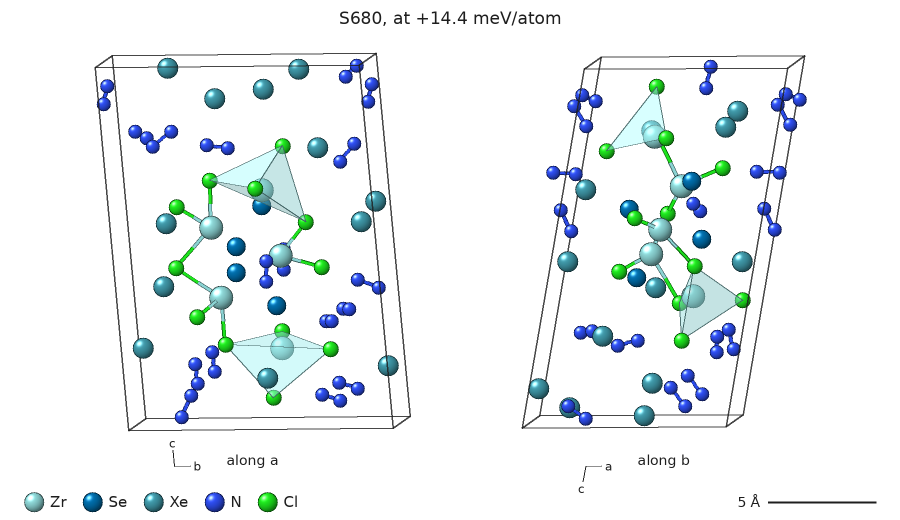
S680, at +14.4 meV/atom, seen along a (left) and along b (right), with its conventional cell outlined. Polyhedra are drawn round Zr where four to nine neighbours enclose it.

S1123, with 57 atoms in the cell that was calculated:
P1; a 9.580, b 12.102, c 16.933, α 90.4, β 92.4, γ 92.0
Zr 0.421 0.405 0.559
Zr 0.401 0.549 0.251
Zr 0.655 0.378 0.358
Zr 0.684 0.614 0.632
Zr 0.536 0.619 0.440
Se 0.667 0.596 0.311
Se 0.692 0.452 0.506
Se 0.414 0.634 0.572
Se 0.382 0.431 0.403
Xe 0.255 0.637 0.786
Xe 0.050 0.318 0.027
Xe 0.167 0.155 0.399
Xe 0.099 0.858 0.595
Xe 0.830 0.590 0.108
Xe 0.837 0.530 0.872
Xe 0.872 0.162 0.580
Xe 0.469 0.941 0.477
Xe 0.448 0.432 0.960
Xe 0.625 0.905 0.219
Xe 0.290 0.101 0.164
Xe 0.564 0.810 0.948
N 0.713 0.127 0.809
N 0.936 0.002 0.034
N 0.672 0.190 0.005
N 0.951 0.901 0.384
N 0.662 0.205 0.795
N 0.915 0.912 0.033
N 0.624 0.122 0.038
N 0.853 0.939 0.399
N 0.124 0.791 0.209
N 0.175 0.760 0.003
N 0.241 0.063 0.933
N 0.376 0.958 0.751
N 0.031 0.842 0.207
N 0.151 0.671 0.997
N 0.341 0.100 0.916
N 0.450 0.981 0.706
N 0.070 0.598 0.455
N 0.007 0.632 0.406
N 0.043 0.289 0.780
N 0.156 0.292 0.793
N 0.997 0.943 0.804
N 0.969 0.867 0.836
N 0.835 0.183 0.192
N 0.911 0.123 0.213
Cl 0.917 0.570 0.656
Cl 0.893 0.370 0.339
Cl 0.661 0.753 0.724
Cl 0.171 0.483 0.230
Cl 0.599 0.189 0.368
Cl 0.737 0.731 0.512
Cl 0.432 0.647 0.137
Cl 0.567 0.448 0.691
Cl 0.474 0.219 0.574
Cl 0.348 0.702 0.348
Cl 0.517 0.372 0.221
Cl 0.186 0.395 0.590
Zr has 2 to 4 Cl at 2.30–2.63 Å; N–N contacts of 1.10 Å.
Volume 34.39 Å³/atom. Energy +20.0 meV/atom.
By those neighbours, the Zr polyhedra share corners with one another and form isolated groups; no two Se share an anion; no two Xe share an anion. All the bonds between cations and anions together form isolated groups.

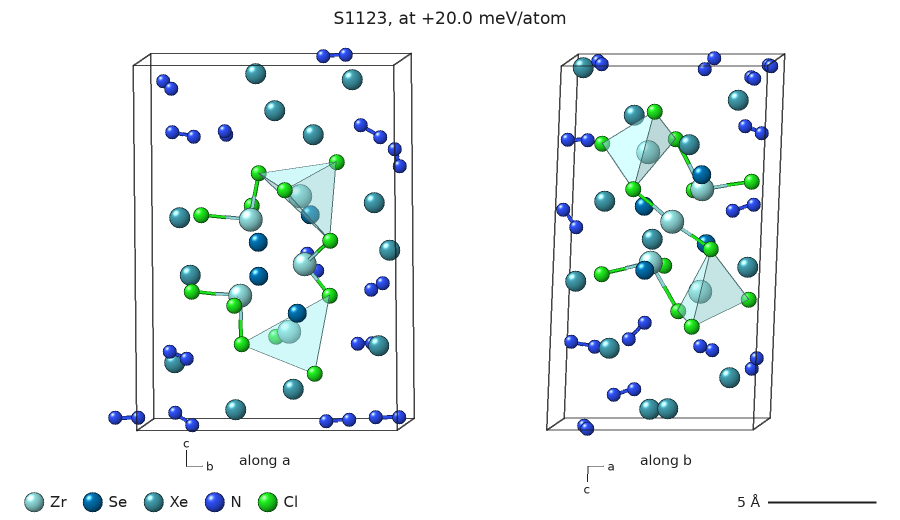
S1123, at +20.0 meV/atom, seen along a (left) and along b (right), with its conventional cell outlined. Polyhedra are drawn round Zr where four to nine neighbours enclose it.

S1215, with 57 atoms in the cell that was calculated:
P1; a 9.969, b 11.556, c 17.037, α 92.8, β 91.4, γ 90.1
Zr 0.419 0.414 0.572
Zr 0.365 0.568 0.277
Zr 0.630 0.395 0.365
Zr 0.672 0.626 0.648
Zr 0.511 0.649 0.463
Se 0.623 0.627 0.328
Se 0.672 0.468 0.512
Se 0.406 0.652 0.599
Se 0.371 0.445 0.421
Xe 0.244 0.583 0.815
Xe 0.070 0.338 0.017
Xe 0.182 0.156 0.376
Xe 0.090 0.880 0.559
Xe 0.821 0.588 0.134
Xe 0.818 0.551 0.890
Xe 0.892 0.202 0.552
Xe 0.482 0.942 0.470
Xe 0.469 0.439 0.005
Xe 0.646 0.924 0.199
Xe 0.302 0.100 0.141
Xe 0.514 0.810 0.965
N 0.693 0.056 0.700
N 0.901 0.973 0.026
N 0.731 0.197 0.942
N 0.829 0.905 0.391
N 0.678 0.119 0.750
N 0.876 0.899 0.985
N 0.654 0.150 0.974
N 0.866 0.990 0.376
N 0.078 0.835 0.251
N 0.154 0.770 0.020
N 0.191 0.040 0.920
N 0.328 0.928 0.747
N 0.031 0.863 0.197
N 0.131 0.677 0.018
N 0.291 0.077 0.913
N 0.379 0.959 0.695
N 0.031 0.570 0.466
N 0.977 0.627 0.427
N 0.017 0.285 0.780
N 0.080 0.209 0.769
N 0.967 0.910 0.773
N 0.004 0.838 0.807
N 0.847 0.202 0.164
N 0.925 0.152 0.193
Cl 0.896 0.574 0.669
Cl 0.855 0.385 0.330
Cl 0.646 0.767 0.747
Cl 0.492 0.389 0.233
Cl 0.588 0.196 0.369
Cl 0.719 0.749 0.535
Cl 0.378 0.686 0.171
Cl 0.569 0.448 0.700
Cl 0.478 0.218 0.576
Cl 0.301 0.715 0.382
Cl 0.155 0.483 0.251
Cl 0.198 0.401 0.613
Zr has 2 to 4 Cl at 2.31–2.63 Å; N–N contacts of 1.10 Å.
Volume 34.38 Å³/atom. Energy +21.5 meV/atom.
By those neighbours, the Zr polyhedra share corners with one another and form isolated groups; no two Se share an anion; no two Xe share an anion. All the bonds between cations and anions together form isolated groups.

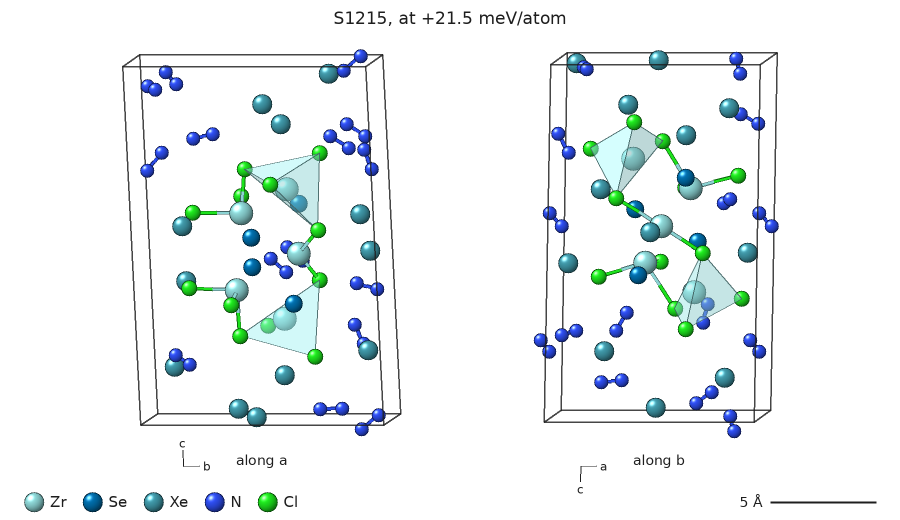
S1215, at +21.5 meV/atom, seen along a (left) and along b (right), with its conventional cell outlined. Polyhedra are drawn round Zr where four to nine neighbours enclose it.

The lowest state's formation energy from the elements is -0.629 eV per atom. It lies at +47.6 meV/atom against the lowest mixture of the competing phases that were tried. At 0 K in this potential, Zr5Se4Xe12N24Cl12 is unstable against decomposition into Xe, ZrCl4, ZrNCl, ZrSe2Cl2 and N2. In this potential, at 100 K Zr5Se4Xe12N24Cl12 is unstable, and would split into Xe, ZrCl4, ZrNCl, ZrSe3 and N2 gas; at 200, 300 and 450 K it is unstable, and would split into ZrCl4, ZrNCl, ZrSe3, N2 gas and Xe gas; at 600, 750 and 900 K it is unstable, and would split into ZrSe2, N2 gas, Xe gas and ZrCl4 gas.
